# Local structure and the atoms' vibrations: Rb2Sr2AsN, polymorph S1

The nominal charges in Rb2Sr2AsN are Rb +1, Sr +2, As -3 and N -3.

The phonons here are calculated in the learned interatomic potential that was used for the structure search.

Total scattering and X-ray absorption fine structure see distances between atoms, blurred by vibration. Neighbours tend to move together, so the blur is less than their separate motions would give. For two atoms joined by the unit vector d, the mean square relative displacement is σ² = d·U₁·d + d·U₂·d − 2⟨(d·u₁)(d·u₂)⟩, where U is an atom's own mean square displacement and the last term is summed over all the phonons with their phases.

## Polymorph S1

The phonons are the learned potential's, from a supercell of 1128 atoms and a mesh of 16×12×6 wave vectors. Distances are those of its static structure, with no thermal expansion.

### Near contacts

Each row is a set of contacts that symmetry makes equal, in the first shell of its two elements. Two elements are listed if their shortest distance is within 1.25 times the larger of their nearest-neighbour distances. A shell ends at the widest gap in their distances that begins within 1.35 times the shortest. σ² is in Å². The last column is the share of the two atoms' separate motion at 300 K that their moving together removes.

| Pair | Length (Å) | In the primitive cell | σ² at 20 K | σ² at 100 K | σ² at 200 K | σ² at 300 K | σ² at 450 K | σ² at 600 K | Correlation |
| --- | --- | --- | --- | --- | --- | --- | --- | --- | --- |
| Rb–N | 3.442 | 2 | 0.0084 | 0.0162 | 0.0287 | 0.0418 | 0.0618 | 0.0820 | 18% |
| Rb–N | 4.333 | 4 | 0.0092 | 0.0190 | 0.0341 | 0.0499 | 0.0739 | 0.0981 | 9% |
| Sr–N | 2.469 | 2 | 0.0041 | 0.0043 | 0.0052 | 0.0066 | 0.0090 | 0.0116 | 77% |
| Sr–N | 2.492 | 2 | 0.0039 | 0.0042 | 0.0053 | 0.0068 | 0.0093 | 0.0120 | 72% |
| Sr–N | 2.520 | 2 | 0.0043 | 0.0047 | 0.0061 | 0.0080 | 0.0111 | 0.0143 | 73% |
| Sr–N | 2.660 | 4 | 0.0056 | 0.0064 | 0.0089 | 0.0120 | 0.0172 | 0.0225 | 50% |
| Rb–As | 3.467 | 4 | 0.0044 | 0.0080 | 0.0146 | 0.0215 | 0.0319 | 0.0425 | 50% |
| Rb–As | 3.533 | 2 | 0.0048 | 0.0093 | 0.0172 | 0.0254 | 0.0378 | 0.0503 | 50% |
| Rb–As | 3.730 | 2 | 0.0062 | 0.0139 | 0.0264 | 0.0392 | 0.0585 | 0.0779 | 32% |
| Rb–As | 3.739 | 4 | 0.0060 | 0.0138 | 0.0262 | 0.0388 | 0.0580 | 0.0772 | 27% |
| Sr–As | 3.211 | 4 | 0.0032 | 0.0046 | 0.0078 | 0.0113 | 0.0167 | 0.0221 | 60% |
| Sr–As | 3.314 | 2 | 0.0037 | 0.0061 | 0.0108 | 0.0158 | 0.0235 | 0.0312 | 57% |
| Rb–Rb | 3.746 | 2 | 0.0056 | 0.0121 | 0.0229 | 0.0340 | 0.0507 | 0.0674 | 51% |
| Rb–Rb | 3.977 | 1 | 0.0072 | 0.0187 | 0.0361 | 0.0537 | 0.0803 | 0.1069 | 33% |
| Rb–Rb | 4.286 | 2 | 0.0066 | 0.0161 | 0.0308 | 0.0458 | 0.0684 | 0.0911 | 35% |
| Rb–Rb | 4.389 | 4 | 0.0069 | 0.0176 | 0.0338 | 0.0502 | 0.0751 | 0.1000 | 22% |
| Rb–Rb | 4.590 | 4 | 0.0067 | 0.0171 | 0.0327 | 0.0487 | 0.0728 | 0.0970 | 22% |
| Rb–Sr | 3.685 | 2 | 0.0041 | 0.0079 | 0.0144 | 0.0212 | 0.0316 | 0.0420 | 45% |
| Rb–Sr | 3.826 | 2 | 0.0054 | 0.0124 | 0.0234 | 0.0347 | 0.0518 | 0.0689 | 42% |
| Rb–Sr | 3.852 | 4 | 0.0050 | 0.0109 | 0.0205 | 0.0304 | 0.0453 | 0.0602 | 40% |
| Rb–Sr | 3.911 | 2 | 0.0041 | 0.0079 | 0.0144 | 0.0213 | 0.0316 | 0.0420 | 46% |
| Rb–Sr | 4.227 | 4 | 0.0053 | 0.0122 | 0.0231 | 0.0342 | 0.0511 | 0.0680 | 26% |

Where a shell is narrow, a measurement sees its thermal σ² and the static variance of its lengths added together. By kind, and split at any gap of over 0.2 Å, these are:

| Pair | Contacts in the primitive cell | Mean length (Å) | Static variance (Å²) | Thermal σ² at 20 K (Å²) | At 300 K | Range of lengths (Å) | Range of σ² at 300 K |
| --- | --- | --- | --- | --- | --- | --- | --- |
| Rb–N from 3.44 Å | 2 | 3.442 | 0.0000 | 0.0084 | 0.0418 | 3.442 to 3.442 | 0.0418 to 0.0418 |
| Rb–N from 4.33 Å | 4 | 4.333 | 0.0000 | 0.0092 | 0.0499 | 4.333 to 4.333 | 0.0499 to 0.0499 |
| Sr–N | 10 | 2.560 | 0.0069 | 0.0047 | 0.0091 | 2.469 to 2.660 | 0.0066 to 0.0120 |
| Rb–As | 12 | 3.613 | 0.0157 | 0.0053 | 0.0309 | 3.467 to 3.739 | 0.0215 to 0.0392 |
| Sr–As | 6 | 3.245 | 0.0024 | 0.0033 | 0.0128 | 3.211 to 3.314 | 0.0113 to 0.0158 |
| Rb–Rb from 3.75 Å | 2 | 3.746 | 0.0000 | 0.0056 | 0.0340 | 3.746 to 3.746 | 0.0340 to 0.0340 |
| Rb–Rb from 3.98 Å | 1 | 3.977 | 0.0000 | 0.0072 | 0.0537 | 3.977 to 3.977 | 0.0537 to 0.0537 |
| Rb–Rb from 4.29 Å | 6 | 4.355 | 0.0024 | 0.0068 | 0.0488 | 4.286 to 4.389 | 0.0458 to 0.0502 |
| Rb–Rb from 4.59 Å | 4 | 4.590 | 0.0000 | 0.0067 | 0.0487 | 4.590 to 4.590 | 0.0487 to 0.0487 |
| Rb–Sr from 3.69 Å | 10 | 3.825 | 0.0057 | 0.0047 | 0.0276 | 3.685 to 3.911 | 0.0212 to 0.0347 |
| Rb–Sr from 4.23 Å | 4 | 4.227 | 0.0000 | 0.0053 | 0.0342 | 4.227 to 4.227 | 0.0342 to 0.0342 |

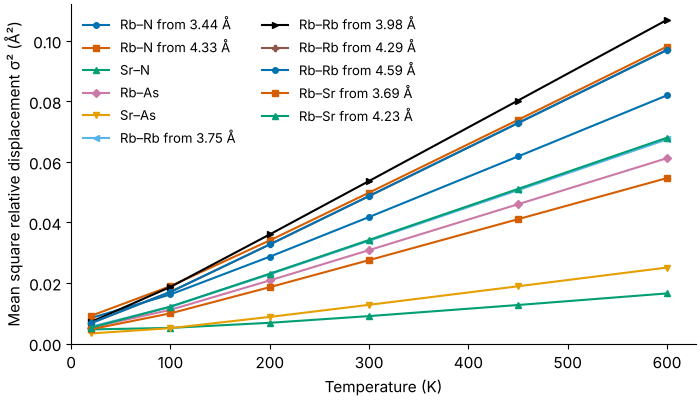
The mean σ² of each kind of near contact in S1. A stiff bond has a small value that rises slowly.

### Pair distribution

Every pair within 13.5 Å adds a Gaussian of variance σ² at its distance. With ρᵢⱼ(r) the pairs of two elements per Å and per atom, each counted from both of its atoms, ρ the atoms per Å³ and w an element's weight, G(r) = Σ wᵢ·wⱼ·ρᵢⱼ(r)/(⟨w⟩²·r) − 4πr·ρ. Here ρ = 1/33.668. For X-rays w is taken as the atomic number, and for neutrons it is the natural element's scattering length in pymatgen's table. At 300 K, in 1/Å²:

| r (Å) | X-rays | neutrons |
| --- | --- | --- |
| 1.20 | −0.45 | −0.45 |
| 1.30 | −0.49 | −0.49 |
| 1.40 | −0.52 | −0.52 |
| 1.50 | −0.56 | −0.56 |
| 1.60 | −0.60 | −0.60 |
| 1.70 | −0.63 | −0.63 |
| 1.80 | −0.67 | −0.67 |
| 1.90 | −0.71 | −0.71 |
| 2.00 | −0.75 | −0.75 |
| 2.10 | −0.78 | −0.78 |
| 2.20 | −0.82 | −0.81 |
| 2.30 | −0.82 | −0.66 |
| 2.40 | −0.59 | 0.49 |
| 2.50 | −0.36 | 1.70 |
| 2.60 | −0.54 | 1.00 |
| 2.70 | −0.76 | 0.14 |
| 2.80 | −0.94 | −0.57 |
| 2.90 | −1.04 | −0.97 |
| 3.00 | −0.94 | −0.97 |
| 3.10 | −0.41 | −0.59 |
| 3.20 | 0.28 | −0.08 |
| 3.30 | 0.61 | 0.19 |
| 3.40 | 1.22 | 0.63 |
| 3.50 | 1.90 | 1.18 |
| 3.60 | 2.14 | 1.50 |
| 3.70 | 1.91 | 1.46 |
| 3.80 | 1.45 | 1.12 |
| 3.90 | 1.26 | 0.74 |
| 4.00 | 1.05 | 0.38 |
| 4.10 | 0.61 | 0.08 |
| 4.20 | 0.31 | −0.01 |
| 4.30 | 0.24 | 0.14 |
| 4.40 | 0.04 | 0.18 |
| 4.50 | −0.33 | −0.11 |
| 4.60 | −0.68 | −0.50 |
| 4.70 | −0.84 | −0.60 |
| 4.80 | −0.79 | −0.50 |
| 4.90 | −0.78 | −0.50 |
| 5.00 | −0.83 | −0.55 |
| 5.10 | −0.69 | −0.45 |
| 5.20 | −0.69 | −0.48 |
| 5.30 | −1.07 | −0.74 |
| 5.40 | −1.44 | −0.92 |
| 5.50 | −1.52 | −0.80 |
| 5.60 | −1.24 | −0.26 |
| 5.70 | −0.64 | 0.46 |
| 5.80 | 0.05 | 0.83 |
| 5.90 | 0.61 | 0.85 |
| 6.00 | 1.06 | 0.97 |
| 6.10 | 1.43 | 1.17 |
| 6.20 | 1.53 | 1.19 |
| 6.30 | 1.27 | 0.92 |
| 6.40 | 0.78 | 0.40 |
| 6.50 | 0.28 | −0.18 |
| 6.60 | 0.00 | −0.51 |
| 6.70 | 0.10 | −0.35 |
| 6.80 | 0.44 | 0.13 |
| 6.90 | 0.60 | 0.38 |
| 7.00 | 0.41 | 0.10 |
| 7.10 | 0.00 | −0.42 |
| 7.20 | −0.64 | −0.95 |
| 7.30 | −1.23 | −1.34 |
| 7.40 | −1.45 | −1.43 |
| 7.50 | −1.25 | −1.25 |
| 7.60 | −0.73 | −0.79 |
| 7.70 | 0.01 | −0.04 |
| 7.80 | 0.79 | 0.78 |
| 7.90 | 1.26 | 1.25 |
| 8.00 | 1.32 | 1.20 |

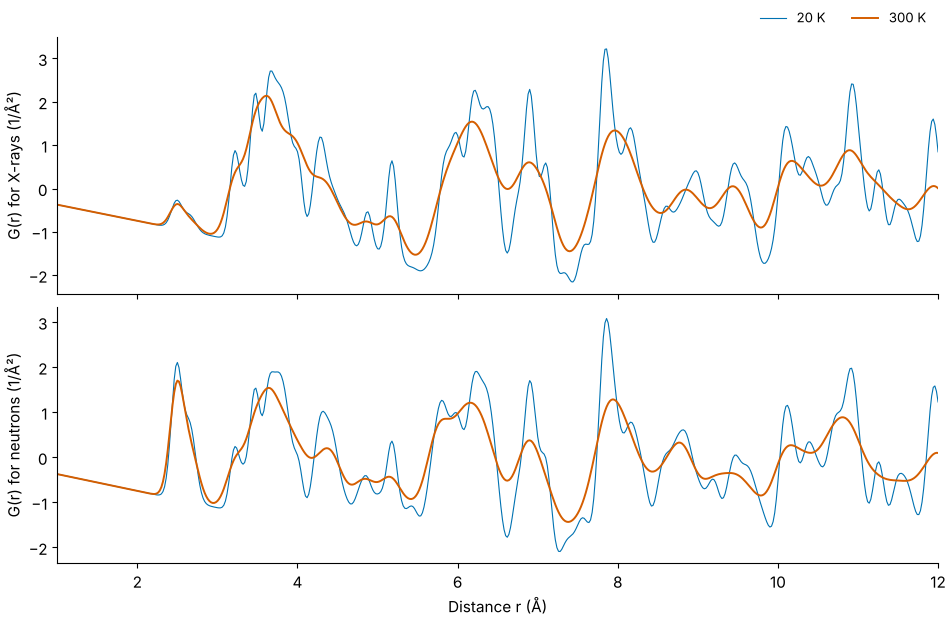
The reduced pair distribution function of S1 at 20 and 300 K, weighted for X-rays and for neutrons. The peaks' widths come from harmonic vibration alone, with no instrument's blur.

### Kinetic energies and isotopes

An atom's kinetic energy K is half of its share of every mode's energy, and its mean force constant is its mass times its mean square angular frequency. K exceeds the classical 3kT/2 by an amount that, when hot, goes as the force constant over the mass, so among one element's sites the stiffest draws the heavy isotopes most. Modes too soft to count elsewhere are given their classical energy here. For a nominal isotope one unit heavier than the element's mean mass m, whether or not it has one, ln β = (K/kT − 3/2)/(m + 1), to first order in the mass. For the first site below at 300 K that is (47.187/25.852 − 1.5)/(14.01 + 1) = 21.67×10⁻³. Between two phases at equilibrium the difference of their 1000 ln β is the vibrational part of the fractionation, per thousand. In the heaviest elements the nucleus's size matters more.

| Element | Atoms | Nearest neighbour (Å) | K at 20 K (meV) | K at 300 K | K at 600 K | Force constant (N/m) | 1000 ln β at 300 K | At 600 K |
| --- | --- | --- | --- | --- | --- | --- | --- | --- |
| N | 2 | 2.469 | 31.028 | 47.187 | 81.924 | 98 | 21.67 | 5.63 |
| As | 2 | 3.211 | 9.492 | 39.637 | 77.988 | 51 | 0.44 | 0.11 |
| Rb | 2 | 3.442 | 5.801 | 39.081 | 77.708 | 21 | 0.14 | 0.03 |
| Rb | 2 | 3.467 | 6.415 | 39.151 | 77.743 | 25 | 0.17 | 0.04 |
| Sr | 2 | 2.492 | 11.507 | 40.109 | 78.229 | 94 | 0.58 | 0.15 |
| Sr | 2 | 2.469 | 12.200 | 40.283 | 78.318 | 106 | 0.66 | 0.17 |

## Limits

As a test, six supercells were drawn from the harmonic phonons' own distribution of displacements, with zero-point motion. This is the rms force that the harmonic constants miss in them, as a share of the whole, at the first of 100, 300 and 600 K where it passes 40%. The test's supercell is smaller than the phonons', and has harmonic constants of its own. A large share need not shift an element's mean frequency much.

| T (K) | All atoms of S1 | N | As | Rb | Sr |
| --- | --- | --- | --- | --- | --- |
| 600 | 34% | 34% | 36% | 42% | 31% |

The motion is harmonic, so the peaks are symmetric. These values have no error bar of their own. For Rb in S1 42% of the rms force isn't harmonic at 600 K, so that element's motion is rough from there. No separate long-range electric term is added to the phonons, so the splitting of longitudinal from transverse optical modes is missing at Γ and rough near it.
